# Raman spectra of a single crystal: SrLi2ThO4, polymorph F1

The nominal charges in SrLi2ThO4 are Sr +2, Li +1, Th +4 and O -2.

The state of this polymorph that was run is F1-1.

The modes are from r²SCAN+rVV10, and the response to a field from r²SCAN, in our DFT code.

A single crystal shows a mode's Raman tensor entry by entry. With the laser polarised along i and the analyser along j, a line's area goes as the square of the entry ij, summed over a degenerate mode's partners, times (ν₀ − ν)⁴ (n + 1)/ν, as in a powder. The tensors are those calculated for the Raman spectrum, in the Cartesian axes of the relaxed cell, and are printed in its log.

The largest area is that of the mode at 463 cm⁻¹ (Ag) in the geometry yy, where the squared entry is 0.9654 Å⁴/amu. With that as 100, at 532 nm and 300 K, the areas are:

| cm⁻¹ | Symmetry | xx | yy | zz | yz | xz | xy |
| --- | --- | --- | --- | --- | --- | --- | --- |
| 109.2 | Ag | 0.0 | 0.5 | 81.2 | 3.0 | 0.2 | 2.1 |
| 111.1 | Ag | 11.2 | 36.6 | 31.4 | 0.3 | 25.0 | 1.9 |
| 130.6 | Ag | 5.3 | 5.7 | 0.1 | 1.2 | 2.6 | 0.1 |
| 142.6 | Ag | 19.8 | 21.0 | 11.4 | 1.9 | 4.1 | 1.4 |
| 157.0 | Ag | 1.3 | 7.8 | 6.6 | 5.0 | 0.6 | 0.8 |
| 181.9 | Ag | 1.9 | 6.2 | 0.3 | 4.3 | 4.0 | 0.5 |
| 229.0 | Ag | 74.4 | 10.5 | 2.7 | 2.0 | 6.9 | 85.0 |
| 263.8 | Ag | 18.7 | 54.4 | 2.1 | 2.9 | 0.0 | 8.4 |
| 275.8 | Ag | 1.2 | 22.1 | 7.3 | 2.0 | 4.3 | 1.5 |
| 299.2 | Ag | 0.3 | 0.9 | 10.1 | 43.4 | 7.5 | 2.5 |
| 312.1 | Ag | 7.7 | 0.1 | 2.6 | 3.2 | 0.1 | 1.9 |
| 332.0 | Ag | 56.6 | 0.1 | 7.4 | 98.1 | 10.8 | 24.8 |
| 343.1 | Ag | 3.1 | 2.9 | 0.2 | 0.1 | 9.5 | 77.2 |
| 345.0 | Ag | 12.6 | 24.8 | 41.5 | 5.0 | 5.9 | 4.6 |
| 363.9 | Ag | 0.9 | 37.4 | 37.3 | 5.0 | 11.1 | 1.1 |
| 398.3 | Ag | 32.3 | 26.8 | 2.8 | 3.0 | 1.3 | 18.1 |
| 401.5 | Ag | 17.8 | 5.3 | 60.6 | 13.5 | 15.5 | 0.6 |
| 426.3 | Ag | 12.0 | 69.7 | 1.5 | 0.3 | 5.1 | 3.0 |
| 441.9 | Ag | 43.0 | 0.2 | 0.2 | 18.8 | 56.3 | 2.3 |
| 462.6 | Ag | 4.7 | 100.0 | 6.7 | 7.5 | 12.0 | 2.6 |
| 495.4 | Ag | 3.2 | 38.1 | 4.7 | 5.8 | 0.6 | 17.7 |
| 531.1 | Ag | 85.3 | 0.7 | 18.4 | 0.1 | 4.8 | 1.1 |
| 551.7 | Ag | 24.8 | 14.0 | 2.3 | 1.4 | 0.0 | 6.4 |
| 588.8 | Ag | 4.9 | 4.2 | 1.3 | 0.1 | 4.2 | 0.8 |

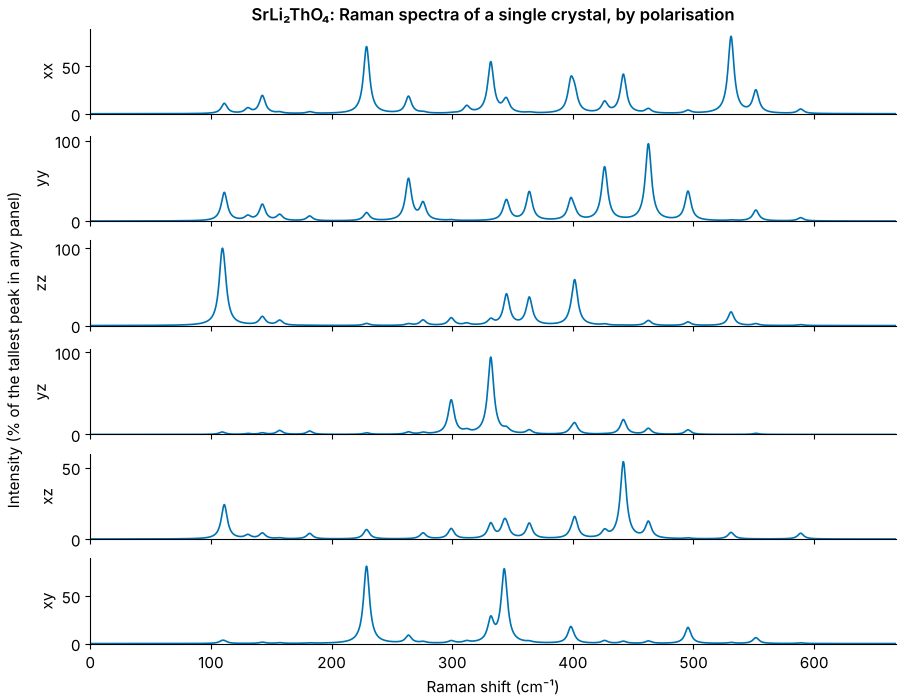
The Raman spectra of a single crystal of polymorph F1 of SrLi2ThO4 at 532 nm and 300 K, with resonance left out. Each panel's two letters are the Cartesian axes along which the incoming and the scattered light are polarised, and each has its own scale. Lines are drawn 6 cm⁻¹ wide.
